# The melt: density, structure, diffusion and viscosity: Ba4Ti3Si3, polymorph S13

Ba4Ti3Si3 is treated as an alloy, with no charges.

Classical molecular dynamics of the melt in a learned interatomic potential, with diffusion from mean squared displacements and viscosity from the Green–Kubo relation. A melt has no memory of a polymorph, so this holds for the composition. The box holds 240 atoms for 82 ps, so the melt cannot part into two liquids or lose a gas as a real one might, and diffusion in so small a box is somewhat too slow. The nuclei are classical, and the potential has no explicit electrons.

A box of 240 atoms was melted at 2747 K and drawn out into a cube. Copies were run at 1.05, 1.2 and 1.35 times 1930 K, a working value that was set from the runs on polymorph S13 and is not a melting point. Each settled for 12 ps and was measured for 20 ps at zero pressure, and then ran for 50 ps at its mean volume with a weak thermostat. The time step was 3 fs.

A run is left out if it swelled to over 2.5 times the volume of the crystal at rest, as when something boils off, or if its volume drifted steadily by over 6% from the first three tenths of the measured stretch to the last three. So is any run hotter than one that swelled.

| T (K) | Volume over the crystal's | Drift (%) | Kept |
| --- | --- | --- | --- |
| 2030 | 1.18 ± 0.01 | -1.4 | yes |
| 2320 | 1.20 ± 0.01 | -0.7 | yes |
| 2610 | 1.27 ± 0.03 | 4.3 | yes |

At 2610 K the volume still changed by over 3%, so the values there are rough.

## Density and heat capacity

The enthalpy is measured from the crystal at rest, whose volume is 30.91 Å³ per atom. Errors are from five blocks, and are doubled, since a melt's blocks are correlated. The density is 1.66054 × 77.716/V, where 77.716 is the mean atomic mass.

| T set (K) | T found (K) | Enthalpy (meV/atom) | V (Å³/atom) | Density (g/cm³) |
| --- | --- | --- | --- | --- |
| 2030 | 2051 | 768.1 ± 28.8 | 36.61 ± 0.32 | 3.525 ± 0.030 |
| 2320 | 2316 | 851.6 ± 10.1 | 37.16 ± 0.39 | 3.473 ± 0.036 |
| 2610 | 2649 | 1000.5 ± 8.7 | 39.16 ± 0.98 | 3.296 ± 0.082 |

A melt that is still settling, or boiling, shows a drift. These are successive tenths of each measured stretch, as the enthalpy and V.

| Tenth | 2030 K | 2320 K | 2610 K |
| --- | --- | --- | --- |
| 1 | 800.0, 37.16 | 877.6, 38.61 | 985.3, 36.38 |
| 2 | 787.3, 36.72 | 808.5, 36.72 | 998.2, 38.30 |
| 3 | 815.0, 36.84 | 848.2, 37.24 | 1004.9, 39.43 |
| 4 | 799.3, 37.22 | 868.1, 37.59 | 982.7, 38.42 |
| 5 | 773.6, 36.81 | 861.1, 37.10 | 1018.5, 39.63 |
| 6 | 735.8, 36.13 | 847.4, 36.03 | 1011.9, 40.01 |
| 7 | 712.6, 36.07 | 827.5, 36.54 | 1007.3, 40.41 |
| 8 | 741.5, 36.42 | 847.2, 37.29 | 1003.4, 39.62 |
| 9 | 765.2, 36.01 | 865.9, 37.24 | 993.7, 39.32 |
| 10 | 750.6, 36.71 | 864.5, 37.27 | 998.6, 40.05 |

A straight line's slope is Σ (T − T̄) y / Σ (T − T̄)², with the temperatures found, and its error is from the points' errors or their scatter, whichever is larger. With y = ln V the expansion is 20.55/179573 = 114 ± 45 × 10⁻⁶/K, and with y the enthalpy the heat capacity is 70224/179573 = 0.3911 meV/K per atom, or 4.54 ± 0.56 k.

## Structure

g(r) is the density of one element's atoms at a distance r from another's, over their mean density. It was gathered in steps of 0.05 Å, and is printed in steps of 0.1 Å from the first that isn't empty.

At 2030 K:

| r (Å) | Si–Si | Si–Ti | Si–Ba | Ti–Ti | Ti–Ba | Ba–Ba |
| --- | --- | --- | --- | --- | --- | --- |
| 2.05 | 0.09 | 0.01 | 0 | 0.02 | 0 | 0 |
| 2.15 | 0.54 | 0.16 | 0 | 0.12 | 0 | 0 |
| 2.25 | 1.14 | 0.92 | 0 | 0.33 | 0 | 0 |
| 2.35 | 1.66 | 3.10 | 0 | 1.00 | 0 | 0 |
| 2.45 | 1.76 | 5.92 | 0 | 1.94 | 0 | 0 |
| 2.55 | 1.40 | 7.69 | 0.01 | 3.47 | 0.01 | 0 |
| 2.65 | 1.17 | 7.94 | 0.08 | 5.29 | 0.03 | 0 |
| 2.75 | 1.03 | 6.76 | 0.23 | 6.70 | 0.06 | 0 |
| 2.85 | 0.82 | 5.07 | 0.59 | 7.37 | 0.10 | 0 |
| 2.95 | 0.73 | 3.75 | 1.13 | 7.09 | 0.17 | 0.02 |
| 3.05 | 0.59 | 2.66 | 1.65 | 6.49 | 0.26 | 0.08 |
| 3.15 | 0.62 | 1.88 | 2.08 | 5.61 | 0.35 | 0.15 |
| 3.25 | 0.55 | 1.30 | 2.23 | 4.74 | 0.51 | 0.37 |
| 3.35 | 0.70 | 0.99 | 2.19 | 3.96 | 0.61 | 0.52 |
| 3.45 | 0.84 | 0.79 | 2.06 | 3.19 | 0.72 | 0.71 |
| 3.55 | 0.87 | 0.71 | 1.75 | 2.72 | 0.79 | 0.96 |
| 3.65 | 1.05 | 0.66 | 1.52 | 2.28 | 0.79 | 1.16 |
| 3.75 | 1.33 | 0.64 | 1.27 | 1.85 | 0.82 | 1.45 |
| 3.85 | 1.35 | 0.70 | 1.06 | 1.61 | 0.79 | 1.68 |
| 3.95 | 1.54 | 0.77 | 0.92 | 1.40 | 0.74 | 1.82 |
| 4.05 | 1.59 | 0.94 | 0.82 | 1.43 | 0.68 | 1.90 |
| 4.15 | 1.71 | 1.05 | 0.68 | 1.30 | 0.66 | 1.99 |
| 4.25 | 1.78 | 1.28 | 0.63 | 1.38 | 0.62 | 1.94 |
| 4.35 | 1.75 | 1.44 | 0.55 | 1.60 | 0.56 | 1.89 |
| 4.45 | 1.78 | 1.60 | 0.49 | 1.80 | 0.52 | 1.82 |
| 4.55 | 1.70 | 1.76 | 0.49 | 2.29 | 0.52 | 1.68 |
| 4.65 | 1.59 | 1.81 | 0.47 | 2.68 | 0.47 | 1.60 |
| 4.75 | 1.61 | 1.91 | 0.50 | 2.94 | 0.48 | 1.55 |
| 4.85 | 1.59 | 1.94 | 0.50 | 3.16 | 0.46 | 1.41 |
| 4.95 | 1.61 | 1.88 | 0.52 | 3.23 | 0.51 | 1.28 |
| 5.05 | 1.57 | 1.87 | 0.58 | 3.08 | 0.54 | 1.22 |
| 5.15 | 1.53 | 1.92 | 0.58 | 2.99 | 0.58 | 1.17 |
| 5.25 | 1.38 | 1.88 | 0.63 | 2.67 | 0.65 | 1.04 |
| 5.35 | 1.34 | 1.84 | 0.67 | 2.62 | 0.72 | 1.00 |
| 5.45 | 1.25 | 1.76 | 0.70 | 2.36 | 0.78 | 0.94 |
| 5.55 | 1.17 | 1.72 | 0.73 | 2.25 | 0.81 | 0.93 |
| 5.65 | 1.08 | 1.60 | 0.76 | 2.05 | 0.87 | 0.90 |
| 5.75 | 1.12 | 1.56 | 0.78 | 1.93 | 0.88 | 0.90 |
| 5.85 | 1.00 | 1.43 | 0.82 | 1.81 | 0.86 | 0.87 |
| 5.95 | 0.98 | 1.37 | 0.83 | 1.74 | 0.84 | 0.91 |

At 2320 K:

| r (Å) | Si–Si | Si–Ti | Si–Ba | Ti–Ti | Ti–Ba | Ba–Ba |
| --- | --- | --- | --- | --- | --- | --- |
| 1.85 | 0 | 0 | 0 | 0.02 | 0 | 0 |
| 1.95 | 0.01 | 0 | 0 | 0.02 | 0 | 0 |
| 2.05 | 0.19 | 0.03 | 0 | 0.05 | 0 | 0 |
| 2.15 | 0.62 | 0.26 | 0 | 0.23 | 0 | 0 |
| 2.25 | 1.29 | 1.19 | 0 | 0.51 | 0 | 0 |
| 2.35 | 1.80 | 3.31 | 0 | 1.21 | 0 | 0 |
| 2.45 | 1.82 | 5.71 | 0 | 2.25 | 0 | 0 |
| 2.55 | 1.63 | 7.43 | 0.02 | 3.83 | 0.02 | 0 |
| 2.65 | 1.37 | 7.17 | 0.08 | 5.24 | 0.04 | 0 |
| 2.75 | 1.08 | 6.21 | 0.30 | 6.54 | 0.06 | 0.01 |
| 2.85 | 0.88 | 4.90 | 0.66 | 6.73 | 0.11 | 0.02 |
| 2.95 | 0.76 | 3.72 | 1.20 | 6.57 | 0.23 | 0.05 |
| 3.05 | 0.67 | 2.69 | 1.66 | 6.07 | 0.31 | 0.11 |
| 3.15 | 0.64 | 1.95 | 2.00 | 5.35 | 0.43 | 0.22 |
| 3.25 | 0.65 | 1.50 | 2.12 | 4.44 | 0.52 | 0.38 |
| 3.35 | 0.75 | 1.20 | 2.03 | 3.87 | 0.63 | 0.55 |
| 3.45 | 0.82 | 0.96 | 1.87 | 3.22 | 0.69 | 0.79 |
| 3.55 | 0.95 | 0.82 | 1.71 | 2.70 | 0.76 | 1.01 |
| 3.65 | 1.10 | 0.81 | 1.48 | 2.24 | 0.76 | 1.26 |
| 3.75 | 1.22 | 0.74 | 1.24 | 1.98 | 0.78 | 1.45 |
| 3.85 | 1.28 | 0.77 | 1.11 | 1.67 | 0.78 | 1.58 |
| 3.95 | 1.42 | 0.81 | 0.96 | 1.46 | 0.75 | 1.75 |
| 4.05 | 1.49 | 0.94 | 0.82 | 1.48 | 0.72 | 1.82 |
| 4.15 | 1.67 | 1.07 | 0.71 | 1.38 | 0.66 | 1.83 |
| 4.25 | 1.63 | 1.31 | 0.64 | 1.53 | 0.63 | 1.92 |
| 4.35 | 1.64 | 1.38 | 0.57 | 1.71 | 0.59 | 1.89 |
| 4.45 | 1.75 | 1.62 | 0.57 | 1.94 | 0.55 | 1.71 |
| 4.55 | 1.63 | 1.68 | 0.55 | 2.20 | 0.53 | 1.68 |
| 4.65 | 1.65 | 1.82 | 0.53 | 2.50 | 0.53 | 1.57 |
| 4.75 | 1.71 | 1.88 | 0.50 | 2.70 | 0.50 | 1.51 |
| 4.85 | 1.69 | 1.87 | 0.54 | 2.87 | 0.51 | 1.42 |
| 4.95 | 1.61 | 1.87 | 0.55 | 3.06 | 0.53 | 1.31 |
| 5.05 | 1.53 | 1.85 | 0.58 | 2.90 | 0.57 | 1.24 |
| 5.15 | 1.47 | 1.88 | 0.61 | 2.81 | 0.61 | 1.14 |
| 5.25 | 1.41 | 1.84 | 0.63 | 2.71 | 0.67 | 1.07 |
| 5.35 | 1.41 | 1.81 | 0.67 | 2.56 | 0.73 | 1.06 |
| 5.45 | 1.29 | 1.71 | 0.72 | 2.36 | 0.77 | 0.95 |
| 5.55 | 1.21 | 1.65 | 0.75 | 2.15 | 0.81 | 0.95 |
| 5.65 | 1.11 | 1.59 | 0.76 | 2.08 | 0.87 | 0.88 |
| 5.75 | 1.06 | 1.52 | 0.79 | 1.91 | 0.85 | 0.88 |
| 5.85 | 1.07 | 1.42 | 0.83 | 1.84 | 0.89 | 0.87 |
| 5.95 | 1.08 | 1.38 | 0.85 | 1.75 | 0.85 | 0.90 |

At 2610 K:

| r (Å) | Si–Si | Si–Ti | Si–Ba | Ti–Ti | Ti–Ba | Ba–Ba |
| --- | --- | --- | --- | --- | --- | --- |
| 1.85 | 0 | 0 | 0 | 0.01 | 0 | 0 |
| 1.95 | 0.04 | 0 | 0 | 0.03 | 0 | 0 |
| 2.05 | 0.23 | 0.01 | 0 | 0.12 | 0 | 0 |
| 2.15 | 0.78 | 0.30 | 0 | 0.33 | 0 | 0 |
| 2.25 | 1.40 | 1.29 | 0 | 0.70 | 0 | 0 |
| 2.35 | 1.93 | 3.36 | 0 | 1.48 | 0 | 0 |
| 2.45 | 1.95 | 5.45 | 0 | 2.82 | 0.01 | 0 |
| 2.55 | 1.54 | 6.73 | 0.02 | 4.06 | 0.02 | 0 |
| 2.65 | 1.31 | 6.65 | 0.15 | 5.78 | 0.04 | 0 |
| 2.75 | 1.07 | 5.88 | 0.37 | 6.77 | 0.08 | 0 |
| 2.85 | 0.78 | 4.79 | 0.74 | 6.93 | 0.15 | 0.02 |
| 2.95 | 0.79 | 3.47 | 1.25 | 6.83 | 0.21 | 0.05 |
| 3.05 | 0.70 | 2.69 | 1.74 | 6.49 | 0.31 | 0.14 |
| 3.15 | 0.65 | 2.09 | 2.00 | 5.48 | 0.42 | 0.25 |
| 3.25 | 0.70 | 1.59 | 2.13 | 4.68 | 0.54 | 0.39 |
| 3.35 | 0.66 | 1.22 | 2.03 | 4.07 | 0.58 | 0.58 |
| 3.45 | 0.68 | 1.04 | 1.93 | 3.44 | 0.69 | 0.75 |
| 3.55 | 0.91 | 0.85 | 1.82 | 2.84 | 0.75 | 0.93 |
| 3.65 | 0.98 | 0.84 | 1.55 | 2.46 | 0.76 | 1.12 |
| 3.75 | 1.15 | 0.82 | 1.31 | 2.09 | 0.77 | 1.29 |
| 3.85 | 1.17 | 0.84 | 1.16 | 1.87 | 0.76 | 1.50 |
| 3.95 | 1.26 | 0.84 | 1.01 | 1.71 | 0.74 | 1.57 |
| 4.05 | 1.37 | 0.99 | 0.86 | 1.63 | 0.71 | 1.73 |
| 4.15 | 1.45 | 1.13 | 0.79 | 1.67 | 0.64 | 1.74 |
| 4.25 | 1.43 | 1.30 | 0.71 | 1.71 | 0.66 | 1.73 |
| 4.35 | 1.64 | 1.39 | 0.65 | 1.88 | 0.58 | 1.73 |
| 4.45 | 1.53 | 1.55 | 0.61 | 2.08 | 0.57 | 1.70 |
| 4.55 | 1.51 | 1.65 | 0.56 | 2.36 | 0.54 | 1.67 |
| 4.65 | 1.51 | 1.71 | 0.58 | 2.51 | 0.51 | 1.56 |
| 4.75 | 1.57 | 1.83 | 0.58 | 2.90 | 0.52 | 1.50 |
| 4.85 | 1.56 | 1.82 | 0.59 | 3.01 | 0.51 | 1.44 |
| 4.95 | 1.47 | 1.86 | 0.58 | 3.12 | 0.56 | 1.35 |
| 5.05 | 1.48 | 1.91 | 0.63 | 2.99 | 0.59 | 1.24 |
| 5.15 | 1.47 | 1.81 | 0.64 | 2.96 | 0.61 | 1.18 |
| 5.25 | 1.38 | 1.81 | 0.65 | 2.84 | 0.68 | 1.12 |
| 5.35 | 1.28 | 1.78 | 0.74 | 2.65 | 0.72 | 1.09 |
| 5.45 | 1.19 | 1.69 | 0.71 | 2.44 | 0.74 | 1.02 |
| 5.55 | 1.14 | 1.62 | 0.76 | 2.37 | 0.81 | 0.99 |
| 5.65 | 1.22 | 1.56 | 0.78 | 2.26 | 0.83 | 0.94 |
| 5.75 | 1.09 | 1.48 | 0.77 | 2.12 | 0.81 | 0.95 |
| 5.85 | 1.04 | 1.42 | 0.81 | 2.00 | 0.82 | 0.91 |
| 5.95 | 1.04 | 1.37 | 0.84 | 1.88 | 0.83 | 0.91 |

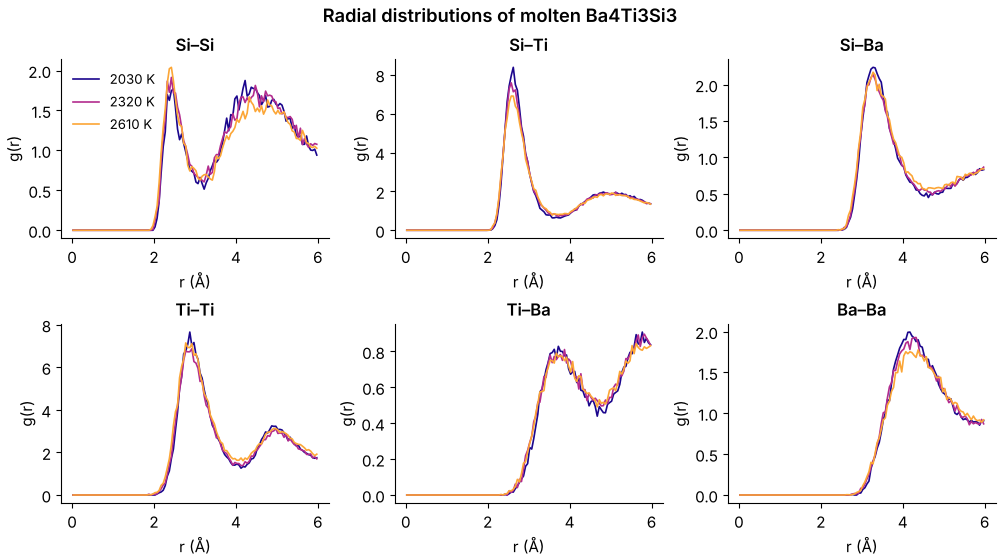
The radial distribution of each pair of elements in molten Ba4Ti3Si3, at 2030, 2320 and 2610 K.

The number of neighbours is the integral of 4πr²ρ g(r) out to the minimum after the first peak, on the finer steps. A peak under 0.8 doesn't count, and a pair is left out unless g(r), smoothed, then falls to under 1 and under 0.6 of the peak within the range gathered.

| T (K) | Pair | Peak (Å) | Height | Minimum (Å) | Of the second round the first | Of the first round the second |
| --- | --- | --- | --- | --- | --- | --- |
| 2030 | Si–Si | 2.48 | 1.8 | 3.25 | 0.83 | 0.83 |
| 2320 | Si–Si | 2.43 | 1.9 | 3.20 | 0.87 | 0.87 |
| 2610 | Si–Si | 2.43 | 2.0 | 3.40 | 0.99 | 0.99 |
| 2030 | Si–Ti | 2.62 | 8.4 | 3.70 | 3.96 | 3.96 |
| 2320 | Si–Ti | 2.58 | 7.6 | 3.80 | 4.00 | 4.00 |
| 2610 | Si–Ti | 2.58 | 6.9 | 3.75 | 3.65 | 3.65 |
| 2030 | Si–Ba | 3.28 | 2.2 | 4.65 | 3.95 | 2.96 |
| 2320 | Si–Ba | 3.28 | 2.1 | 4.75 | 4.05 | 3.04 |
| 2610 | Si–Ba | 3.28 | 2.2 | 4.60 | 3.81 | 2.86 |
| 2030 | Ti–Ba | 3.73 | 0.8 | 4.80 | 2.35 | 1.77 |
| 2320 | Ba–Ba | 4.33 | 1.9 | 5.80 | 9.40 | 9.40 |

## Diffusion

The mean squared displacement of Si, in Å²:

| Time (ps) | 2030 K | 2320 K | 2610 K |
| --- | --- | --- | --- |
| 0.1 | 0.69 | 0.81 | 0.96 |
| 0.2 | 1.14 | 1.42 | 1.77 |
| 0.3 | 1.57 | 2.00 | 2.55 |
| 0.4 | 1.98 | 2.57 | 3.32 |
| 0.7 | 3.13 | 4.19 | 5.60 |
| 1.2 | 4.95 | 6.76 | 9.37 |
| 1.9 | 7.38 | 10.25 | 14.60 |
| 3.1 | 11.31 | 15.94 | 23.29 |
| 5.0 | 17.61 | 24.23 | 36.58 |
| 7.5 | 26.03 | 35.93 | 54.90 |
| 10.0 | 33.59 | 46.56 | 73.08 |
| 12.5 | 41.11 | 58.01 | 89.44 |
| 15.0 | 48.07 | 68.44 | 106.41 |
| 17.5 | 54.78 | 78.27 | 121.18 |
| 20.0 | 61.26 | 88.38 | 135.60 |

The mean squared displacement of Ti, in Å²:

| Time (ps) | 2030 K | 2320 K | 2610 K |
| --- | --- | --- | --- |
| 0.1 | 0.50 | 0.60 | 0.69 |
| 0.2 | 0.80 | 1.03 | 1.25 |
| 0.3 | 1.05 | 1.40 | 1.76 |
| 0.4 | 1.31 | 1.77 | 2.26 |
| 0.7 | 2.03 | 2.82 | 3.78 |
| 1.2 | 3.17 | 4.50 | 6.24 |
| 1.9 | 4.70 | 6.76 | 9.56 |
| 3.1 | 7.36 | 10.37 | 14.89 |
| 5.0 | 11.48 | 15.95 | 22.84 |
| 7.5 | 16.80 | 23.36 | 32.23 |
| 10.0 | 21.88 | 29.88 | 40.14 |
| 12.5 | 26.45 | 36.40 | 48.65 |
| 15.0 | 30.63 | 42.66 | 56.71 |
| 17.5 | 34.95 | 48.46 | 65.20 |
| 20.0 | 38.94 | 54.51 | 74.45 |

The mean squared displacement of Ba, in Å²:

| Time (ps) | 2030 K | 2320 K | 2610 K |
| --- | --- | --- | --- |
| 0.1 | 0.33 | 0.37 | 0.42 |
| 0.2 | 1.02 | 1.18 | 1.35 |
| 0.3 | 1.69 | 1.99 | 2.34 |
| 0.4 | 2.24 | 2.70 | 3.25 |
| 0.7 | 3.69 | 4.67 | 5.83 |
| 1.2 | 5.99 | 7.87 | 10.18 |
| 1.9 | 9.14 | 12.23 | 16.24 |
| 3.1 | 14.71 | 19.65 | 26.47 |
| 5.0 | 23.39 | 31.31 | 42.45 |
| 7.5 | 34.92 | 47.46 | 64.29 |
| 10.0 | 45.83 | 63.28 | 85.79 |
| 12.5 | 56.35 | 78.73 | 108.07 |
| 15.0 | 67.47 | 94.80 | 129.04 |
| 17.5 | 77.07 | 111.93 | 148.57 |
| 20.0 | 87.26 | 127.92 | 167.86 |

D is a sixth of the slope between a tenth and four tenths of the run, with an error from resampling the atoms. The table has it in 10⁻⁵ cm²/s, which is a tenth of an Å²/ps.

| Element | 2030 K | 2320 K | 2610 K |
| --- | --- | --- | --- |
| Si | 4.82 ± 0.36 | 7.10 ± 0.51 | 10.99 ± 0.90 |
| Ti | 3.03 ± 0.22 | 4.24 ± 0.44 | 5.64 ± 0.47 |
| Ba | 7.07 ± 0.44 | 10.69 ± 0.82 | 13.96 ± 0.97 |

## Viscosity

The viscosity is V/kT times the integral of a shear stress's correlation with itself. Five independent shear stresses were followed, each in two halves of the run, and the error is the standard error of those ten. The table has the integral in mPa s against its upper limit.

| Limit (ps) | 2030 K | 2320 K | 2610 K |
| --- | --- | --- | --- |
| 0.2 | 1.32 ± 0.08 | 1.26 ± 0.07 | 0.86 ± 0.04 |
| 0.4 | 1.57 ± 0.13 | 1.42 ± 0.10 | 0.89 ± 0.08 |
| 0.6 | 1.70 ± 0.18 | 1.45 ± 0.14 | 0.90 ± 0.10 |
| 0.8 | 1.80 ± 0.21 | 1.48 ± 0.19 | 0.90 ± 0.13 |
| 1.0 | 1.97 ± 0.22 | 1.51 ± 0.27 | 0.97 ± 0.16 |
| 1.2 | 2.06 ± 0.22 | 1.50 ± 0.30 | 1.03 ± 0.19 |
| 1.4 | 2.12 ± 0.25 | 1.58 ± 0.31 | 1.08 ± 0.23 |
| 1.6 | 2.11 ± 0.30 | 1.68 ± 0.33 | 1.09 ± 0.25 |
| 1.8 | 2.14 ± 0.33 | 1.74 ± 0.35 | 1.13 ± 0.25 |
| 2.0 | 2.23 ± 0.35 | 1.76 ± 0.40 | 1.12 ± 0.26 |
| 2.2 | 2.23 ± 0.34 | 1.76 ± 0.44 | 1.12 ± 0.30 |
| 2.4 | 2.21 ± 0.35 | 1.84 ± 0.47 | 1.13 ± 0.32 |
| 2.6 | 2.23 ± 0.37 | 1.95 ± 0.52 | 1.13 ± 0.33 |
| 2.8 | 2.31 ± 0.39 | 1.97 ± 0.54 | 1.18 ± 0.36 |
| 3.0 | 2.46 ± 0.43 | 1.88 ± 0.54 | 1.21 ± 0.37 |
| 3.2 | 2.59 ± 0.46 | 1.96 ± 0.55 | 1.22 ± 0.39 |
| 3.4 | 2.63 ± 0.51 | 2.02 ± 0.55 | 1.21 ± 0.42 |
| 3.6 | 2.71 ± 0.58 | 2.18 ± 0.57 | 1.17 ± 0.43 |
| 3.8 | 2.71 ± 0.64 | 2.29 ± 0.58 | 1.12 ± 0.43 |
| 4.0 | 2.79 ± 0.69 | 2.40 ± 0.62 | 1.14 ± 0.43 |

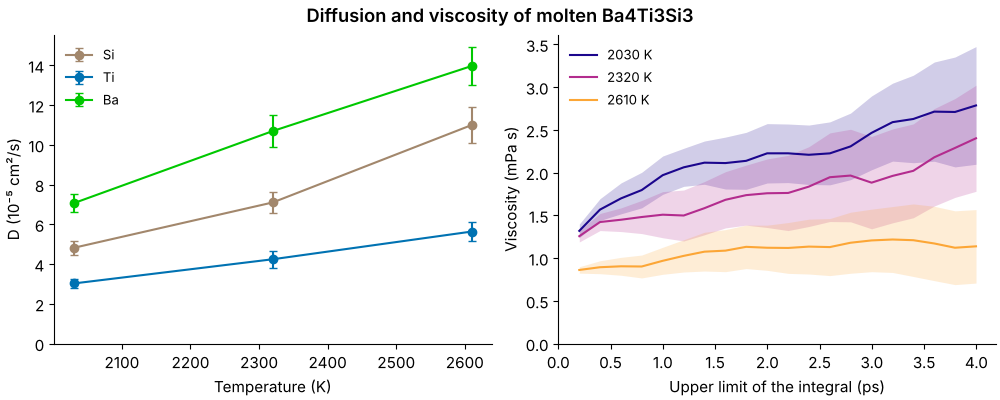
Each element's diffusion coefficient in molten Ba4Ti3Si3 against temperature (left), and the Green–Kubo integral of its shear stress with its standard error (right). Its noise grows with the limit, so a viscosity is read from the first stretch that rises by under 15%, if there is one, and leaves out any later drift.

Noise grows with the limit, so the value taken is the mean over the first stretch, from 0.6, 1, 1.4 or 2 ps to twice that, in which the integral rises by under 15%. Half that stretch's change is added to its error in quadrature. Failing such a stretch the last is used, and gives only a lower limit if the rise is larger than the error. At 2030 K it is 2.10 ± 0.31 mPa s, from 1 to 2 ps. At 2320 K it is 1.48 ± 0.23 mPa s, from 0.6 to 1.2 ps. At 2610 K it is 0.95 ± 0.16 mPa s, from 0.6 to 1.2 ps.
